# Electron–phonon coupling and superconductivity: Na4Tl2Zn12Ag3Hg3Au36, polymorph F1

The nominal charges in Na4Tl2Zn12Ag3Hg3Au36 are Na +1, Tl +1, Zn +2, Ag +1, Hg +1 and Au -1.

## Electron–phonon coupling and superconductivity of Na4Tl2Zn12Ag3Hg3Au36 in polymorph F1

Structure: F1-1 (P1), 60 atoms, which stands for 83% of the polymorph's weight at 300 K; these results are for that ordering alone

Phonons scatter a metal's electrons between states at the Fermi level, and the strength λ of that scattering sets their extra mass and whether they pair. It is λ = N Σ ⟨|∂H/∂q|²⟩/ω², summed over the modes of a supercell, where N is its density of states for one spin, q is a mode's mass-weighted amplitude, and the mean is over pairs of states at the Fermi level.

The modes are sorted by frequency into groups. A group's modes are displaced together, each by A/ω with a random sign, so that the mean square change ΔH of the Hamiltonian is A² times the group's sum, apart from cross terms that average out over patterns of signs. A is set so that no atom moves by more than 0.04 Å. VASP calculates each arrangement forward and reversed. Its Hamiltonian is rebuilt among the states at rest within 2 eV of the Fermi level, from its levels and the overlaps of the smooth orbitals, and ΔH is half the difference of the two.

Gaussians stand for the Fermi surface, and their width is their standard deviation. S is the weighted sum of |ΔH|² over pairs of different states, and P their weight. Pairs that lie too close in wave vector for the supercell to tell apart have the rest of the weight, n² − P, where n is the mesh's own density of states. They take D, the variance of the states' own shifts. So the mean square is [S + (n² − P) D]/n², or S/P where P exceeds n².

The modes are those of the learned potential PET-MAD. The same runs correct their stiffness: r is DFT's restoring work on a group, −Σ F·u over the atoms' forces and displacements, over the potential's, which is A² for each mode. A group's coupling is then λ = N × mean square/(A² r), and its frequency is the potential's times √r.

### The density of states

The electron density of the primitive cell of 60 atoms was converged on a mesh of 3×3×3, in r²SCAN+rVV10:

```
ENCUT = 500
EDIFF = 6e-06
NBANDS = 556
ISMEAR = 0
SIGMA = 0.15
METAGGA = R2SCAN
LUSE_VDW = True
BPARAM = 11.95
CPARAM = 0.0093
ISYM = -1
```

```
       N       E                     dE             d eps       ncg     rms          rms(c)
DAV:   1    -0.221231582454E+04   -0.22123E+04   -0.27119E+01 26925   0.415E+01    0.200E+01
DAV:   2    -0.221113267610E+04    0.11831E+01   -0.70072E+00 27120   0.284E+01    0.144E+01
DAV:   3    -0.221117622920E+04   -0.43553E-01   -0.16330E+00 27510   0.124E+01    0.637E+00
DAV:   4    -0.221118546216E+04   -0.92330E-02   -0.59912E-01 26325   0.990E+00    0.151E+00
DAV:   5    -0.221118128387E+04    0.41783E-02   -0.14367E-01 28995   0.414E+00    0.709E-01
DAV:   6    -0.221118586208E+04   -0.45782E-02   -0.67750E-02 28950   0.181E+00    0.323E-01
DAV:   7    -0.221118744829E+04   -0.15862E-02   -0.26608E-02 22620   0.168E+00    0.167E-01
DAV:   8    -0.221118770566E+04   -0.25738E-03   -0.84409E-03 23460   0.924E-01    0.876E-02
DAV:   9    -0.221118825494E+04   -0.54928E-03   -0.60175E-03 20265   0.286E-01    0.617E-02
DAV:  10    -0.221118824008E+04    0.14862E-04   -0.37211E-04 16890   0.131E-01    0.404E-02
DAV:  11    -0.221118816046E+04    0.79624E-04   -0.94803E-05 13950   0.128E-01    0.153E-02
DAV:  12    -0.221118814232E+04    0.18140E-04   -0.48679E-05 12270   0.682E-02    0.885E-03
DAV:  13    -0.221118813359E+04    0.87312E-05   -0.14390E-05 11085   0.287E-02    0.461E-03
DAV:  14    -0.221118813001E+04    0.35743E-05   -0.97673E-06 10395   0.135E-02
   1 F= -.22111881E+04 E0= -.22111177E+04  d E =-.140877E+00
 E-fermi :   7.4756
```

With that density and the kinetic-energy density held, the levels were found again on a mesh of 6×5×5, where the electrons fill them to 7.4997 eV. That mesh gives:

| Gaussians' width (eV) | States per eV, spin and cell at the Fermi level |
| --- | --- |
| 0.05 | 7.3718 |
| 0.1 | 7.5110 |
| 0.15 | 7.4599 |
| 0.2 | 7.4653 |
| 0.3 | 7.5518 |

With Gaussians of 0.1 eV, from −1 to +1 eV about the Fermi level in steps of 0.05 eV, it is:

```
8.120 8.020 8.010 8.056 8.101 8.126 8.152 8.206 8.285 8.359 8.386 8.316 8.125 7.841 7.556 7.375 7.357 7.462 7.575 7.593 7.511 7.405 7.336 7.307 7.314 7.374 7.485 7.597 7.656 7.660 7.655 7.686 7.741 7.767 7.735 7.663 7.577 7.490 7.429 7.436 7.507
```

λ and the Sommerfeld coefficient take the density of states at 0.05 eV, 0.246 per eV and atom, the narrowest width that agrees within a tenth with the 0.246 of the carriers' calculation, which interpolates the bands and smears them as at 300 K. Their difference is taken as its error, which that choice keeps under a tenth.

### The main supercell, of 60 atoms

Its vectors are 9.66, 10.59 and 10.61 Å long. The potential's phonons, in THz, are:

```
0.81 0.83 0.87 0.89 0.92 0.94 1.00 1.05 1.07 1.08 1.13 1.15 1.19 1.20 1.21 1.22
1.24 1.26 1.28 1.29 1.31 1.32 1.35 1.37 1.39 1.40 1.41 1.42 1.44 1.45 1.47 1.48
1.49 1.51 1.53 1.54 1.54 1.56 1.57 1.58 1.61 1.65 1.65 1.67 1.69 1.70 1.72 1.72
1.73 1.74 1.75 1.76 1.77 1.80 1.82 1.85 1.87 1.89 1.90 1.92 1.93 1.96 1.98 1.99
2.01 2.04 2.05 2.06 2.08 2.09 2.10 2.13 2.15 2.16 2.18 2.19 2.21 2.24 2.27 2.28
2.31 2.31 2.37 2.38 2.40 2.42 2.46 2.46 2.48 2.52 2.55 2.56 2.58 2.61 2.62 2.67
2.71 2.74 2.77 2.79 2.81 2.84 2.86 2.87 2.90 2.91 2.95 2.98 2.98 3.01 3.07 3.08
3.11 3.16 3.19 3.24 3.25 3.32 3.34 3.39 3.42 3.50 3.54 3.57 3.61 3.67 3.75 3.80
3.86 3.89 3.95 4.00 4.03 4.08 4.10 4.18 4.22 4.30 4.31 4.36 4.37 4.41 4.48 4.50
4.54 4.58 4.73 4.79 4.90 4.93 4.96 4.96 5.00 5.03 5.07 5.12 5.14 5.19 5.22 5.25
5.27 5.31 5.36 5.42 5.45 6.02 6.17 6.21 6.43 6.68 6.72 6.88 6.90 6.97 7.00 7.05
7.24
```

| Group | Modes | From (THz) | To (THz) | Geometric mean (THz) | Share on Na | Share on Zn | Share on Ag | Share on Au | Share on Hg | Share on Tl |
| --- | --- | --- | --- | --- | --- | --- | --- | --- | --- | --- |
| 1 | 23 | 0.81 | 1.35 | 1.10 | 0.01 | 0.07 | 0.03 | 0.75 | 0.09 | 0.06 |
| 2 | 42 | 1.37 | 2.01 | 1.66 | 0.00 | 0.06 | 0.03 | 0.81 | 0.06 | 0.04 |
| 3 | 45 | 2.04 | 3.01 | 2.47 | 0.01 | 0.08 | 0.05 | 0.77 | 0.06 | 0.04 |
| 4 | 36 | 3.07 | 4.58 | 3.78 | 0.00 | 0.37 | 0.13 | 0.44 | 0.03 | 0.02 |
| 5 | 31 | 4.73 | 7.24 | 5.66 | 0.37 | 0.48 | 0.00 | 0.14 | 0.00 | 0.00 |

At rest, on a 3×3×3 mesh of 14 distinct wave vectors, VASP gave the lines below. Each batch of displaced runs had its own run at rest, so n and P can differ in their last digits from those shown.

```
       N       E                     dE             d eps       ncg     rms          rms(c)
DAV:   1    -0.221230978687E+04   -0.22123E+04   -0.27057E+01 26895   0.415E+01    0.200E+01
DAV:   2    -0.221113120967E+04    0.11786E+01   -0.70154E+00 26970   0.284E+01    0.144E+01
DAV:   3    -0.221117585127E+04   -0.44642E-01   -0.16534E+00 27510   0.125E+01    0.636E+00
DAV:   4    -0.221118539162E+04   -0.95403E-02   -0.60710E-01 26295   0.994E+00    0.150E+00
DAV:   5    -0.221118132776E+04    0.40639E-02   -0.14498E-01 29085   0.414E+00    0.707E-01
DAV:   6    -0.221118589031E+04   -0.45626E-02   -0.67316E-02 28935   0.180E+00    0.323E-01
DAV:   7    -0.221118746439E+04   -0.15741E-02   -0.26284E-02 22650   0.167E+00    0.165E-01
DAV:   8    -0.221118771422E+04   -0.24983E-03   -0.83144E-03 23460   0.922E-01    0.871E-02
DAV:   9    -0.221118825297E+04   -0.53875E-03   -0.59013E-03 20250   0.285E-01    0.601E-02
DAV:  10    -0.221118823793E+04    0.15036E-04   -0.37821E-04 16860   0.132E-01    0.391E-02
DAV:  11    -0.221118816021E+04    0.77722E-04   -0.93760E-05 13830   0.126E-01    0.149E-02
DAV:  12    -0.221118814190E+04    0.18311E-04   -0.48536E-05 12255   0.666E-02    0.841E-03
DAV:  13    -0.221118813346E+04    0.84396E-05   -0.14422E-05 11130   0.290E-02    0.451E-03
DAV:  14    -0.221118813000E+04    0.34584E-05   -0.97575E-06 10380   0.137E-02
   1 F= -.22111881E+04 E0= -.22111177E+04  d E =-.140877E+00
 E-fermi :   7.4756
```

The root mean square force is 0.020 eV/Å. The levels within 0.45 eV of the Fermi level, measured from it, are:

```
Γ: −0.430 −0.355 −0.267 −0.211 −0.054 −0.032 0.021
(0, 0, 0.333): −0.417 −0.208 −0.165 −0.066 0.127 0.348 0.402
(0, 0.333, −0.333): −0.396 −0.280 −0.235 −0.166 0.134 0.213
(0, 0.333, 0): −0.442 −0.324 −0.182 0.096 0.143 0.299
(0, 0.333, 0.333): −0.224 −0.149 0.153 0.217 0.387
(0.333, −0.333, −0.333): −0.439 −0.213 −0.115 −0.082 0.046 0.341 0.373
(0.333, −0.333, 0): −0.281 −0.244 −0.152 −0.081 0.118 0.174 0.317
(0.333, −0.333, 0.333): −0.335 −0.082 −0.002 0.054 0.149 0.246 0.439
(0.333, 0, −0.333): −0.415 −0.268 −0.162 0.003 0.157 0.302
(0.333, 0, 0): −0.416 −0.330 −0.160 −0.084 0.323 0.420
(0.333, 0, 0.333): −0.370 −0.203 −0.185 −0.113 −0.086 0.141 0.378 0.403
(0.333, 0.333, −0.333): −0.328 −0.199 0.133 0.256 0.410
(0.333, 0.333, 0): −0.277 −0.202 −0.073 0.255 0.399
(0.333, 0.333, 0.333): −0.223 −0.137 −0.047 0.132 0.362 0.430
```

With Gaussians of 0.15 eV this mesh has n = 6.7039 states per eV and spin, and its pairs of different states have the weight P = 36.6473 per eV².

As an example of the elements, these are the sizes in meV of pattern 1's ΔH among the levels nearest the Fermi level at (0.333, −0.333, 0.333), which lie at −0.335, −0.082, −0.002, 0.054, 0.149 and 0.246 eV:

```
Group 1
   2.80    2.66    5.07    1.64    4.60    2.72
   2.66    0.47    3.20    0.48    3.14    5.99
   5.07    3.20    3.08    2.51    5.10    2.78
   1.64    0.48    2.51   10.03    2.78    2.89
   4.60    3.14    5.10    2.78    3.38    3.30
   2.72    5.99    2.78    2.89    3.30    6.92
Group 2
   7.74    6.68    6.64    2.93    5.99    5.51
   6.68    5.09    7.53    6.86    3.60    1.28
   6.64    7.53    2.14    3.72    5.00    2.49
   2.93    6.86    3.72    0.23    3.89    4.65
   5.99    3.60    5.00    3.89    2.04    4.45
   5.51    1.28    2.49    4.65    4.45    1.50
Group 3
   1.70    1.98    2.44    1.07    1.43    1.67
   1.98    0.47    2.88    5.13    3.73    2.86
   2.44    2.88    6.60    1.64    3.00    4.57
   1.07    5.13    1.64    1.45    5.93    2.08
   1.43    3.73    3.00    5.93    6.99    5.26
   1.67    2.86    4.57    2.08    5.26    2.28
Group 4
   1.00    0.29    1.52    1.16    3.05    2.24
   0.29    4.45    4.10    2.40    3.66    4.45
   1.52    4.10    0.90    1.73    2.00    4.86
   1.16    2.40    1.73    3.20    1.51    1.96
   3.05    3.66    2.00    1.51    4.86    1.59
   2.24    4.45    4.86    1.96    1.59    2.25
Group 5
   0.80    3.23    1.11    1.63    0.42    2.94
   3.23    3.11    2.89    1.89    2.31    1.96
   1.11    2.89    0.54    1.27    0.84    1.66
   1.63    1.89    1.27    2.35    0.76    1.57
   0.42    2.31    0.84    0.76    5.85    0.48
   2.94    1.96    1.66    1.57    0.48    0.75
```

Pattern 1. VASP's last line for each group, forward and then reversed:

```
   1 F= -.22111786E+04 E0= -.22111074E+04  d E =-.142410E+00
   1 F= -.22111717E+04 E0= -.22111019E+04  d E =-.139535E+00
   1 F= -.22111612E+04 E0= -.22110905E+04  d E =-.141466E+00
   1 F= -.22111608E+04 E0= -.22110905E+04  d E =-.140586E+00
   1 F= -.22111518E+04 E0= -.22110819E+04  d E =-.139759E+00
   1 F= -.22111527E+04 E0= -.22110817E+04  d E =-.142092E+00
   1 F= -.22111463E+04 E0= -.22110756E+04  d E =-.141393E+00
   1 F= -.22111495E+04 E0= -.22110792E+04  d E =-.140574E+00
   1 F= -.22111535E+04 E0= -.22110835E+04  d E =-.140102E+00
   1 F= -.22111541E+04 E0= -.22110833E+04  d E =-.141619E+00
```

| Group | A² (meV) | DFT's work (meV) | S (meV²/eV²) | D (meV²) | Mean square (meV²) | Its λ |
| --- | --- | --- | --- | --- | --- | --- |
| 1 | 1.0187 | 21.17 | 510.196 | 13.536 | 13.851 | 0.1013 |
| 2 | 1.2184 | 49.29 | 791.055 | 18.272 | 20.974 | 0.1302 |
| 3 | 1.5566 | 69.48 | 596.920 | 9.304 | 14.999 | 0.0702 |
| 4 | 2.2021 | 78.88 | 296.718 | 7.565 | 7.998 | 0.0263 |
| 5 | 2.2208 | 68.70 | 201.386 | 5.074 | 5.418 | 0.0181 |

Pattern 2. VASP's last line for each group, forward and then reversed:

```
   1 F= -.22111747E+04 E0= -.22111038E+04  d E =-.141814E+00
   1 F= -.22111703E+04 E0= -.22111002E+04  d E =-.140132E+00
   1 F= -.22111733E+04 E0= -.22111031E+04  d E =-.140424E+00
   1 F= -.22111685E+04 E0= -.22110977E+04  d E =-.141515E+00
   1 F= -.22111208E+04 E0= -.22110512E+04  d E =-.139293E+00
   1 F= -.22111195E+04 E0= -.22110482E+04  d E =-.142677E+00
   1 F= -.22111293E+04 E0= -.22110591E+04  d E =-.140250E+00
   1 F= -.22111336E+04 E0= -.22110628E+04  d E =-.141610E+00
   1 F= -.22111580E+04 E0= -.22110876E+04  d E =-.140701E+00
   1 F= -.22111588E+04 E0= -.22110882E+04  d E =-.141096E+00
```

| Group | A² (meV) | DFT's work (meV) | S (meV²/eV²) | D (meV²) | Mean square (meV²) | Its λ |
| --- | --- | --- | --- | --- | --- | --- |
| 1 | 1.2309 | 30.38 | 708.266 | 25.813 | 20.524 | 0.1242 |
| 2 | 0.8156 | 33.14 | 650.278 | 10.549 | 16.416 | 0.1522 |
| 3 | 2.9174 | 132.79 | 1060.486 | 27.310 | 28.637 | 0.0715 |
| 4 | 3.0289 | 113.48 | 406.006 | 12.127 | 11.272 | 0.0269 |
| 5 | 1.8951 | 58.81 | 186.102 | 4.256 | 4.926 | 0.0193 |

Pattern 3. VASP's last line for each group, forward and then reversed:

```
   1 F= -.22111786E+04 E0= -.22111080E+04  d E =-.141206E+00
   1 F= -.22111764E+04 E0= -.22111060E+04  d E =-.140675E+00
   1 F= -.22111629E+04 E0= -.22110925E+04  d E =-.140796E+00
   1 F= -.22111581E+04 E0= -.22110876E+04  d E =-.140999E+00
   1 F= -.22111447E+04 E0= -.22110743E+04  d E =-.140686E+00
   1 F= -.22111399E+04 E0= -.22110693E+04  d E =-.141067E+00
   1 F= -.22111500E+04 E0= -.22110800E+04  d E =-.140023E+00
   1 F= -.22111600E+04 E0= -.22110890E+04  d E =-.141845E+00
   1 F= -.22111585E+04 E0= -.22110881E+04  d E =-.140712E+00
   1 F= -.22111601E+04 E0= -.22110896E+04  d E =-.141050E+00
```

| Group | A² (meV) | DFT's work (meV) | S (meV²/eV²) | D (meV²) | Mean square (meV²) | Its λ |
| --- | --- | --- | --- | --- | --- | --- |
| 1 | 0.8309 | 18.98 | 438.329 | 7.239 | 11.089 | 0.0994 |
| 2 | 1.2910 | 53.88 | 946.221 | 23.464 | 25.385 | 0.1487 |
| 3 | 1.9397 | 90.21 | 746.115 | 21.324 | 20.537 | 0.0771 |
| 4 | 1.7606 | 64.73 | 254.578 | 5.351 | 6.652 | 0.0273 |
| 5 | 1.8841 | 57.24 | 166.299 | 3.166 | 4.285 | 0.0169 |

Here N = 1 × 7.3718 = 7.3718 per eV, which is kept at every width. Averaged over the patterns:

| Group | r | Frequency times √r (THz) | λ at 0.05 eV | λ at 0.1 eV | λ at 0.15 eV | λ at 0.2 eV | λ at 0.3 eV |
| --- | --- | --- | --- | --- | --- | --- | --- |
| 1 | 0.990 | 1.09 | 0.0949 | 0.0974 | 0.1083 | 0.1123 | 0.1169 |
| 2 | 0.975 | 1.64 | 0.1868 | 0.1573 | 0.1437 | 0.1379 | 0.1344 |
| 3 | 1.012 | 2.49 | 0.0632 | 0.0730 | 0.0729 | 0.0716 | 0.0709 |
| 4 | 1.019 | 3.81 | 0.0187 | 0.0245 | 0.0268 | 0.0287 | 0.0307 |
| 5 | 0.993 | 5.64 | 0.0217 | 0.0180 | 0.0181 | 0.0182 | 0.0184 |
| Sum |  |  | 0.3852 | 0.3701 | 0.3698 | 0.3687 | 0.3713 |

### The coupling and the temperature

| Gaussians' width (eV) | States per eV and atom at the Fermi level | λ in 60 atoms, at a fixed density of states |
| --- | --- | --- |
| 0.05 | 0.2457 | 0.385 |
| 0.1 | 0.2504 | 0.370 |
| 0.15 | 0.2487 | 0.370 |
| 0.2 | 0.2488 | 0.369 |
| 0.3 | 0.2517 | 0.371 |

The main supercell's patterns give 0.346, 0.394 and 0.369 at 0.15 eV, and their mean is λ = 0.370. Each group's standard deviation over the patterns, as a share of its mean, is 0.13, 0.08, 0.05, 0.02 and 0.07. Times its part of λ and over √3, these give 0.0080, 0.0068, 0.0021, 0.0003 and 0.0007, which in quadrature are the sampling error. The other errors are the average's largest change over the widths at which its mesh keeps half its density of states, and the density of states' error, given above:

| Sampling | Difference from the smaller cell, its sampling included | Gaussians' width in the average | In the density of states | In quadrature |
| --- | --- | --- | --- | --- |
| 0.011 | not tested | 0.015 | 0.001 | 0.019 |

At 47.99 K for each THz the groups' frequencies are 53, 79, 119, 183 and 271 K. Weighted by their parts of λ, their logarithmic mean is ω_log = 86 K and their root mean square is ω₂ = 110 K.

Allen and Dynes's formula is Tc = f₁ f₂ (ω_log/1.2) exp[−1.04 (1 + λ)/(λ − μ* (1 + 0.62 λ))], with f₁ = [1 + (λ/(2.46 (1 + 3.8 μ*)))^(3/2)]^(1/3) and f₂ = 1 + (ω₂/ω_log − 1) λ²/(λ² + (1.82 (1 + 6.3 μ*) ω₂/ω_log)²). It is zero where the denominator isn't positive. For μ* = 0.1 the denominator is 0.247, f₁ = 1.012 and f₂ = 1.003. In K, at λ and at the two ends of its bar:

| Coulomb repulsion μ*, a setting | At λ = 0.37 | At λ = 0.35 | At λ = 0.39 |
| --- | --- | --- | --- |
| 0 | 1.6 | 1.3 | 1.8 |
| 0.1 | 0.23 | 0.16 | 0.31 |
| 0.13 | 0.08 | 0.05 | 0.13 |
| 0.16 | 0.02 | under 0.01 | 0.04 |

The electrons' heat capacity is γT, with γ = (π²k²/3) × 0.2457 per eV and atom × (1 + λ) = 0.793 mJ/K² for a mole of atoms.

The density's relative error, 0.002, moves both factors, and λ's other errors come to 0.019, so γ's bar is 0.579 × √(0.019² + [0.002 × (1 + 2λ)]²) = 0.011 mJ/K².

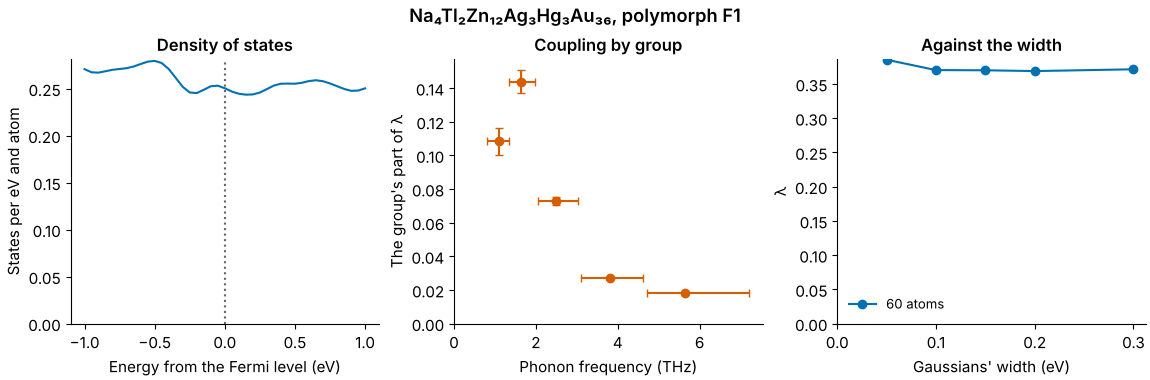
The density of states of both spins, with Gaussians of 0.1 eV (left). Each group of phonons' part of the coupling λ in the main supercell, with its range of frequencies and its sampling error (middle). The whole of λ against the width of the Gaussians that stand for the Fermi surface, at a fixed density of states (right).

### The stiffness from the energies

For harmonic phonons the free energy's rises, forward and reversed, add up to the restoring work. These are the main supercell's, each from its batch's run at rest.

| Pattern | Group | Rise, forward (meV) | Reversed (meV) | Their sum (meV) | DFT's work (meV) |
| --- | --- | --- | --- | --- | --- |
| 1 | 1 | 9.55 | 16.42 | 25.97 | 21.17 |
| 1 | 2 | 26.93 | 27.33 | 54.26 | 49.29 |
| 1 | 3 | 36.30 | 35.41 | 71.72 | 69.48 |
| 1 | 4 | 41.88 | 38.64 | 80.52 | 78.88 |
| 1 | 5 | 34.58 | 34.06 | 68.64 | 68.70 |
| 2 | 1 | 13.45 | 17.86 | 31.31 | 30.38 |
| 2 | 2 | 14.87 | 19.68 | 34.55 | 33.14 |
| 2 | 3 | 67.29 | 68.62 | 135.91 | 132.79 |
| 2 | 4 | 58.87 | 54.56 | 113.43 | 113.48 |
| 2 | 5 | 30.14 | 29.37 | 59.51 | 58.81 |
| 3 | 1 | 9.50 | 11.78 | 21.27 | 18.98 |
| 3 | 2 | 25.22 | 30.03 | 55.25 | 53.88 |
| 3 | 3 | 43.44 | 48.27 | 91.71 | 90.21 |
| 3 | 4 | 38.16 | 28.16 | 66.32 | 64.73 |
| 3 | 5 | 29.63 | 28.02 | 57.65 | 57.24 |

Putting that sum in place of the work gives r a second way, and so each group's frequency and part of λ. Here ± is the standard deviation over the patterns.

| Group | r by the work | r by the energies | Frequency by the energies (K) | Part of λ by the energies |
| --- | --- | --- | --- | --- |
| 1 | 0.990 ± 0.085 | 1.109 ± 0.004 | 56 | 0.0966 |
| 2 | 0.975 ± 0.017 | 1.029 ± 0.027 | 81 | 0.1361 |
| 3 | 1.012 ± 0.021 | 1.037 ± 0.013 | 121 | 0.0712 |
| 4 | 1.019 ± 0.023 | 1.034 ± 0.016 | 184 | 0.0265 |
| 5 | 0.993 ± 0.011 | 0.999 ± 0.013 | 272 | 0.0180 |
| Sum |  |  |  | 0.3484 |

These give ω_log = 90 K and ω₂ = 113 K, and with μ* = 0.1 a temperature of 0.16 K.

### Limits

With the stiffness taken from the same runs' energies in place of their forces, λ is 0.35 and not 0.37, the mean phonon is 90 K, and the temperature at μ* = 0.1 is 0.16 K. The forces scatter more between patterns, probably because they hadn't settled, so the energies' values are the likelier. The bars leave this difference out.

As the carriers' calculation says, the cell has an odd number of electrons, so without spin polarisation it must come out as a metal. A doubled cell or magnetic order may open a gap, and a supercell of an odd number of cells holds no doubling.

So λ, the mean phonon, the Sommerfeld coefficient and the temperatures are all formal, for an undistorted metal without moments.

The supercell is the primitive cell, so only the phonons at Γ are sampled, and no acoustic ones. No bar covers that, and it may be the largest error.

A supercell of 120 atoms wasn't run, so λ's change with the cell's size is untested.

The Coulomb repulsion μ* wasn't calculated, so the temperature is given for several settings, and always with the same mean phonon.

Every mode takes its group's mean correction to the stiffness, though the coupling itself softens the modes that couple most. Using the mean therefore tends to underestimate λ, which no bar covers.

The theory is isotropic and harmonic. Spin polarisation, spin fluctuations and spin–orbit coupling are left out, and no bar covers those or the functional's error.

### Wall time and hardware

Phonons by finite displacements in PET-MAD, supercells of 120 and 60 atoms: 475 s of wall time on 16 virtual x86-64 CPUs (AMD EPYC), loading included
VASP, r²SCAN+rVV10, 60 atoms on 75 wave vectors: 12162 s of wall time on 60 virtual x86-64 CPUs
VASP, r²SCAN+rVV10, displaced supercell of 60 atoms on 14 wave vectors: a median of 1938 s of wall time each over 30 runs, on 60 virtual x86-64 CPUs

Further known sources of error: the electrons' incomplete convergence.
